# Powder patterns and thermal motion: CuBPbBr7, polymorph S4

DFT here is VASP in r²SCAN+rVV10.

The nominal charges in CuBPbBr7 are Cu +2, B +3, Pb +2 and Br -1.

The phonons here are calculated in the learned interatomic potential that was used for the structure search.

A powder pattern is how a laboratory would recognise the phase. The lines' places follow from the cell by Bragg's law, λ = 2d sin θ, and their strengths from the structure factor F = Σ f·exp(−2π² g·U·g)·exp(2πi g·r), summed over the atoms. Here g is the reciprocal vector of length 1/d, r an atom's place, U its tensor of mean square displacements, and f its scattering strength. For X-rays f starts at the atomic number and falls with sin θ/λ, and for neutrons it's a fixed length, which doesn't grow with the atomic number. Both come from standard tables for neutral, natural atoms. The wavelength is set to λ = 1.5406 Å (copper Kα₁) throughout.

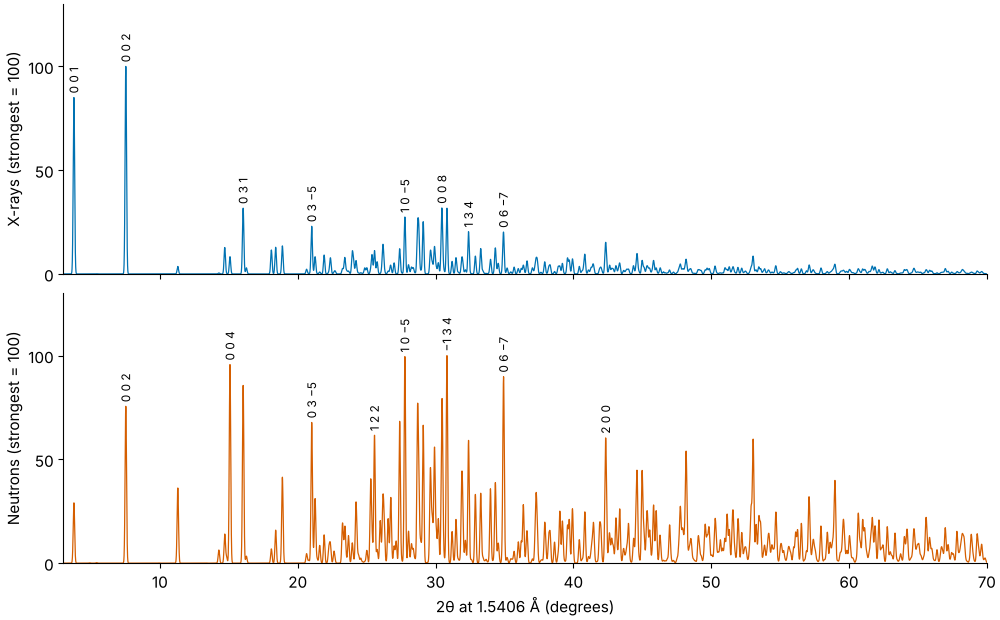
The calculated powder pattern of S4, for X-rays (top) and neutrons (bottom). Lines are given a full width of 0.12°, and some strong peaks are labelled, in the conventional cell of S4, by the reflection that adds the most at their top.

## Polymorph S4

DFT's static cell, in P1, has a = 4.273, b = 18.612 and c = 24.183 Å, with α = 103.8°, β = 91.2° and γ = 92.2°. No thermal expansion could be calculated for it, so that cell is used, and a warm sample's lines would shift.

### Thermal motion

An atom of mass m has U = Σ E·e·e*/(m·ω²), averaged over the mesh's wave vectors and summed over the branches, where E is a mode's energy with its zero-point part and e the atom's part of its eigenvector. These come from the learned potential's harmonic phonons, on a mesh of 18×4×4. A finite mesh misses a little of the longest waves' motion. At 300 K the distinct sites have the following, in Å², with B = 8π²U for the mean.

| Element and Wyckoff letter | x | y | z | Least U | Middle | Greatest | Mean U | B |
| --- | --- | --- | --- | --- | --- | --- | --- | --- |
| B a | 0.9520 | 0.3898 | 0.2628 | 0.0335 | 0.0371 | 0.0550 | 0.0419 | 3.31 |
| B a | 0.1839 | 0.2241 | 0.7468 | 0.0299 | 0.0371 | 0.0559 | 0.0410 | 3.23 |
| B a | 0.7267 | 0.7196 | 0.2622 | 0.0323 | 0.0355 | 0.0445 | 0.0374 | 2.96 |
| B a | 0.3858 | 0.5591 | 0.7471 | 0.0309 | 0.0357 | 0.0515 | 0.0394 | 3.11 |
| B a | 0.7040 | 0.0512 | 0.2564 | 0.0301 | 0.0394 | 0.0722 | 0.0472 | 3.73 |
| B a | 0.1017 | 0.8914 | 0.7431 | 0.0323 | 0.0349 | 0.0841 | 0.0504 | 3.98 |
| Cu a | 0.6298 | 0.8663 | 0.5028 | 0.0138 | 0.0261 | 0.0985 | 0.0462 | 3.64 |
| Cu a | 0.2928 | 0.0332 | 0.5031 | 0.0139 | 0.0275 | 0.0558 | 0.0324 | 2.56 |
| Cu a | 0.9451 | 0.1989 | 0.5036 | 0.0139 | 0.0285 | 0.0557 | 0.0327 | 2.58 |
| Cu a | 0.6255 | 0.3672 | 0.5038 | 0.0140 | 0.0275 | 0.0648 | 0.0354 | 2.80 |
| Cu a | 0.3000 | 0.5338 | 0.5033 | 0.0139 | 0.0250 | 0.0513 | 0.0301 | 2.37 |
| Cu a | 0.9835 | 0.7025 | 0.5045 | 0.0140 | 0.0250 | 0.0571 | 0.0320 | 2.53 |
| Br a | 0.3031 | 0.2837 | 0.8204 | 0.0305 | 0.0465 | 0.0859 | 0.0543 | 4.28 |
| Br a | 0.2918 | 0.1241 | 0.7231 | 0.0321 | 0.0570 | 0.1065 | 0.0652 | 5.15 |
| Br a | 0.8627 | 0.9390 | 0.6959 | 0.0486 | 0.0562 | 0.1045 | 0.0697 | 5.51 |
| Br a | 0.7776 | 0.4586 | 0.8609 | 0.0284 | 0.0321 | 0.0527 | 0.0377 | 2.98 |
| Br a | 0.9446 | 0.1137 | 0.5642 | 0.0165 | 0.0270 | 0.0603 | 0.0346 | 2.73 |
| Br a | 0.8145 | 0.1531 | 0.2832 | 0.0314 | 0.0919 | 0.1310 | 0.0848 | 6.69 |
| Br a | 0.8157 | 0.3294 | 0.1905 | 0.0329 | 0.0554 | 0.0784 | 0.0556 | 4.39 |
| Br a | 0.4737 | 0.9996 | 0.3026 | 0.0372 | 0.0575 | 0.1359 | 0.0769 | 6.07 |
| Br a | 0.3272 | 0.1569 | 0.1462 | 0.0290 | 0.0347 | 0.0514 | 0.0384 | 3.03 |
| Br a | 0.8229 | 0.2308 | 0.0346 | 0.0268 | 0.0333 | 0.0369 | 0.0324 | 2.55 |
| Br a | 0.6253 | 0.9496 | 0.4405 | 0.0157 | 0.0256 | 0.0566 | 0.0326 | 2.58 |
| Br a | 0.3076 | 0.9513 | 0.5663 | 0.0167 | 0.0254 | 0.1078 | 0.0500 | 3.95 |
| Br a | 0.2779 | 0.1165 | 0.4410 | 0.0163 | 0.0274 | 0.0622 | 0.0353 | 2.79 |
| Br a | 0.2781 | 0.3827 | 0.9719 | 0.0275 | 0.0320 | 0.0375 | 0.0323 | 2.55 |
| Br a | 0.2651 | 0.6179 | 0.8186 | 0.0367 | 0.0410 | 0.0838 | 0.0538 | 4.25 |
| Br a | 0.2869 | 0.4561 | 0.7259 | 0.0363 | 0.0465 | 0.1165 | 0.0664 | 5.25 |
| Br a | 0.9541 | 0.2688 | 0.6965 | 0.0367 | 0.0470 | 0.1123 | 0.0653 | 5.16 |
| Br a | 0.7752 | 0.7912 | 0.8584 | 0.0285 | 0.0350 | 0.0623 | 0.0420 | 3.31 |
| Br a | 0.2868 | 0.4494 | 0.5646 | 0.0160 | 0.0263 | 0.0502 | 0.0308 | 2.44 |
| Br a | 0.8589 | 0.4911 | 0.2851 | 0.0356 | 0.0712 | 0.0974 | 0.0681 | 5.38 |
| Br a | 0.8280 | 0.6612 | 0.1894 | 0.0312 | 0.0430 | 0.0831 | 0.0524 | 4.14 |
| Br a | 0.1793 | 0.3454 | 0.3135 | 0.0418 | 0.0640 | 0.0992 | 0.0683 | 5.39 |
| Br a | 0.3143 | 0.4875 | 0.1480 | 0.0291 | 0.0327 | 0.0546 | 0.0388 | 3.07 |
| Br a | 0.8157 | 0.5643 | 0.0368 | 0.0278 | 0.0308 | 0.0381 | 0.0322 | 2.55 |
| Br a | 0.9486 | 0.2824 | 0.4414 | 0.0163 | 0.0273 | 0.0944 | 0.0460 | 3.63 |
| Br a | 0.5973 | 0.2810 | 0.5639 | 0.0158 | 0.0281 | 0.0548 | 0.0329 | 2.60 |
| Br a | 0.6571 | 0.4539 | 0.4442 | 0.0165 | 0.0259 | 0.0487 | 0.0304 | 2.40 |
| Br a | 0.2784 | 0.7156 | 0.9708 | 0.0293 | 0.0315 | 0.0394 | 0.0334 | 2.64 |
| Br a | 0.2574 | 0.9490 | 0.8152 | 0.0354 | 0.0700 | 0.0814 | 0.0622 | 4.91 |
| Br a | 0.1884 | 0.7900 | 0.7178 | 0.0348 | 0.0719 | 0.1297 | 0.0788 | 6.22 |
| Br a | 0.6037 | 0.6064 | 0.6967 | 0.0306 | 0.0648 | 0.0930 | 0.0628 | 4.96 |
| Br a | 0.7851 | 0.1226 | 0.8589 | 0.0290 | 0.0334 | 0.0530 | 0.0385 | 3.04 |
| Br a | 0.6283 | 0.7821 | 0.5644 | 0.0164 | 0.0258 | 0.0551 | 0.0324 | 2.56 |
| Br a | 0.8587 | 0.8207 | 0.2861 | 0.0321 | 0.0590 | 0.1013 | 0.0641 | 5.06 |
| Br a | 0.8259 | 0.9962 | 0.1836 | 0.0325 | 0.0438 | 0.0882 | 0.0548 | 4.33 |
| Br a | 0.4913 | 0.6738 | 0.3115 | 0.0331 | 0.0676 | 0.0742 | 0.0583 | 4.61 |
| Br a | 0.3184 | 0.8206 | 0.1475 | 0.0285 | 0.0342 | 0.0533 | 0.0387 | 3.05 |
| Br a | 0.8160 | 0.8966 | 0.0345 | 0.0289 | 0.0312 | 0.0400 | 0.0334 | 2.64 |
| Br a | 0.3024 | 0.6168 | 0.4409 | 0.0160 | 0.0238 | 0.0725 | 0.0375 | 2.96 |
| Br a | 0.9835 | 0.6196 | 0.5668 | 0.0163 | 0.0235 | 0.0583 | 0.0327 | 2.58 |
| Br a | 0.9897 | 0.7870 | 0.4433 | 0.0161 | 0.0256 | 0.0495 | 0.0304 | 2.40 |
| Br a | 0.2892 | 0.0484 | 0.9704 | 0.0275 | 0.0328 | 0.0374 | 0.0326 | 2.57 |
| Pb a | 0.8074 | 0.0900 | 0.0714 | 0.0265 | 0.0303 | 0.0389 | 0.0319 | 2.52 |
| Pb a | 0.2962 | 0.5243 | 0.9359 | 0.0259 | 0.0309 | 0.0379 | 0.0316 | 2.49 |
| Pb a | 0.7960 | 0.4222 | 0.0727 | 0.0259 | 0.0320 | 0.0401 | 0.0326 | 2.58 |
| Pb a | 0.2940 | 0.8566 | 0.9337 | 0.0261 | 0.0343 | 0.0427 | 0.0344 | 2.71 |
| Pb a | 0.7995 | 0.7558 | 0.0718 | 0.0265 | 0.0329 | 0.0393 | 0.0329 | 2.60 |
| Pb a | 0.3041 | 0.1894 | 0.9336 | 0.0262 | 0.0313 | 0.0392 | 0.0322 | 2.55 |

| T (K) | Mean U of B | Mean U of Cu | Mean U of Br | Mean U of Pb |
| --- | --- | --- | --- | --- |
| 0 | 0.0048 | 0.0031 | 0.0037 | 0.0020 |
| 100 | 0.0160 | 0.0121 | 0.0164 | 0.0110 |
| 200 | 0.0293 | 0.0234 | 0.0322 | 0.0218 |
| 300 | 0.0429 | 0.0348 | 0.0480 | 0.0326 |
| 400 | 0.0566 | 0.0463 | 0.0640 | 0.0434 |
| 600 | 0.0842 | 0.0693 | 0.0958 | 0.0651 |
| 900 | 0.1258 | 0.1038 | 0.1437 | 0.0976 |

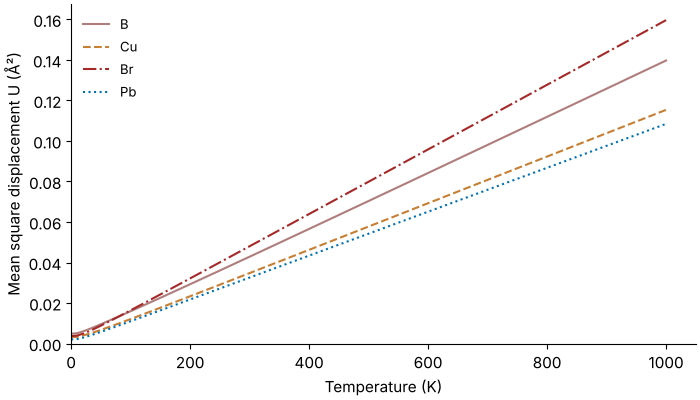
The harmonic mean square displacement along one direction in S4, averaged over directions and over each element's atoms. What remains at 0 K is zero-point motion.

### The strongest X-ray line, worked through

For 0 0 2, d = 11.7369 Å, so 2θ = 7.53° and sin θ/λ = 0.0426 per Å. Each element's sum is over its atoms in the calculated cell of 60, and holds their phases and thermal factors.

| Element | f (electrons) | Sum, real part | Imaginary part |
| --- | --- | --- | --- |
| B | 4.80 | −5.935 | −0.229 |
| Cu | 28.60 | 5.966 | 0.263 |
| Br | 34.48 | −1.446 | −0.016 |
| Pb | 81.08 | 3.870 | 0.155 |

Adding f times each sum gives |F| = 406.4 electrons. The line's strength is |F|² times the number of equivalent reflections, 2, times the Lorentz and polarisation factor (1 + cos²2θ)/(sin²θ·cos θ) = 461.3. Neutrons have the same form without the factor 1 + cos²2θ.

### Lines

From 2θ = 3.1° to 70°, 534 distinct reflections reach 1% of the strongest for X-rays or for neutrons. These are the 150 strongest. Reflections that overlap are listed apart.

| h k l | d (Å) | 2θ (°) | Equivalents | X-ray F (electrons) | X-ray strength (strongest = 100) | Neutron F (fm) | Neutron strength (strongest = 100) |
| --- | --- | --- | --- | --- | --- | --- | --- |
| 0 0 1 | 23.4738 | 3.76 | 2 | 186.9 | 85.0 | 12.8 | 30.4 |
| 0 0 2 | 11.7369 | 7.53 | 2 | 406.4 | 100.0 | 41.2 | 79.0 |
| 0 0 3 | 7.8246 | 11.30 | 2 | 116.1 | 3.6 | 42.7 | 37.7 |
| 0 3 0 | 6.0190 | 14.71 | 2 | 285.2 | 12.7 | 34.3 | 14.5 |
| 0 0 4 | 5.8685 | 15.08 | 2 | 236.6 | 8.3 | 92.4 | 100.0 |
| 0 3 1 | 5.5210 | 16.04 | 2 | 491.8 | 31.7 | 92.9 | 89.5 |
| 0 3 2 | 4.9005 | 18.09 | 2 | 335.8 | 11.5 | 29.6 | 7.2 |
| 0 3 −4 | 4.8179 | 18.40 | 2 | 360.7 | 12.9 | 45.8 | 16.6 |
| 0 0 5 | 4.6948 | 18.89 | 2 | 380.0 | 13.5 | 75.9 | 43.3 |
| 0 3 −5 | 4.2249 | 21.01 | 2 | 462.6 | 16.1 | 83.8 | 43.0 |
| 1 0 −1 | 4.2225 | 21.02 | 2 | 305.7 | 7.0 | 68.1 | 28.3 |
| 1 0 1 | 4.1755 | 21.26 | 2 | 335.8 | 8.3 | 73.3 | 32.1 |
| 1 0 −2 | 4.0523 | 21.92 | 2 | 363.7 | 9.1 | 50.3 | 14.3 |
| 1 2 −1 | 3.8233 | 23.25 | 2 | 198.2 | 2.4 | 60.5 | 18.4 |
| 1 2 0 | 3.7934 | 23.43 | 2 | 237.4 | 3.4 | 58.3 | 16.8 |
| 1 2 −2 | 3.7540 | 23.68 | 2 | 152.5 | 1.4 | 53.4 | 13.8 |
| 0 3 −6 | 3.7114 | 23.96 | 2 | 413.6 | 9.8 | 45.7 | 9.9 |
| 1 2 1 | 3.6711 | 24.22 | 2 | 329.6 | 6.1 | 77.8 | 28.1 |
| 1 −3 2 | 3.5183 | 25.29 | 2 | 146.8 | 1.1 | 90.0 | 34.6 |
| 1 0 −4 | 3.5049 | 25.39 | 2 | 420.9 | 9.0 | 53.1 | 12.0 |
| 1 2 2 | 3.4807 | 25.57 | 2 | 474.7 | 11.2 | 124.0 | 64.4 |
| 1 3 −2 | 3.4261 | 25.99 | 2 | 61.0 | 0.2 | 72.2 | 21.2 |
| 1 0 4 | 3.4004 | 26.19 | 2 | 521.5 | 12.9 | 84.0 | 28.2 |
| 1 −3 3 | 3.3883 | 26.28 | 2 | 108.5 | 0.6 | 49.0 | 9.5 |
| 0 0 7 | 3.3534 | 26.56 | 2 | 171.8 | 1.4 | 75.7 | 22.3 |
| 1 3 −3 | 3.3288 | 26.76 | 2 | 242.7 | 2.7 | 87.5 | 29.4 |
| 0 3 −7 | 3.2827 | 27.14 | 2 | 15.8 | 0.0 | 54.3 | 11.0 |
| 1 2 3 | 3.2528 | 27.40 | 2 | 530.6 | 12.1 | 139.4 | 71.3 |
| 1 −3 4 | 3.2099 | 27.77 | 2 | 449.9 | 8.5 | 100.2 | 35.9 |
| 1 0 −5 | 3.2091 | 27.78 | 2 | 665.8 | 18.5 | 136.5 | 66.6 |
| 1 3 −4 | 3.1795 | 28.04 | 2 | 272.4 | 3.0 | 61.6 | 13.3 |
| 1 0 5 | 3.1090 | 28.69 | 2 | 701.0 | 19.2 | 142.6 | 68.4 |
| 0 6 −2 | 3.0992 | 28.78 | 2 | 688.3 | 18.4 | 102.3 | 35.0 |
| 0 6 −3 | 3.0656 | 29.11 | 2 | 814.6 | 25.1 | 145.6 | 69.3 |
| 1 2 4 | 3.0136 | 29.62 | 2 | 462.7 | 7.8 | 111.2 | 39.1 |
| 1 −3 5 | 3.0065 | 29.69 | 2 | 266.2 | 2.6 | 53.8 | 9.1 |
| 1 3 −5 | 2.9984 | 29.77 | 2 | 350.1 | 4.4 | 78.9 | 19.5 |
| 0 6 −4 | 2.9837 | 29.92 | 2 | 592.6 | 12.5 | 134.8 | 56.4 |
| 0 3 6 | 2.9712 | 30.05 | 2 | 268.1 | 2.5 | 65.1 | 13.1 |
| −1 4 2 | 2.9569 | 30.20 | 2 | 217.3 | 1.7 | 63.1 | 12.1 |
| 1 3 3 | 2.9567 | 30.20 | 2 | 327.1 | 3.7 | 56.8 | 9.8 |
| 0 0 8 | 2.9342 | 30.44 | 2 | 759.9 | 19.9 | 104.5 | 32.8 |
| 1 0 −6 | 2.9307 | 30.48 | 2 | 531.6 | 9.7 | 101.4 | 30.8 |
| 0 3 −8 | 2.9281 | 30.50 | 2 | 425.1 | 6.2 | 101.5 | 30.8 |
| 0 6 1 | 2.8988 | 30.82 | 2 | 544.6 | 9.9 | 123.7 | 45.0 |
| −1 3 4 | 2.8977 | 30.83 | 2 | 808.0 | 21.8 | 142.8 | 59.8 |
| 0 6 −5 | 2.8644 | 31.20 | 2 | 430.5 | 6.0 | 74.3 | 15.8 |
| 1 0 6 | 2.8392 | 31.48 | 2 | 494.9 | 7.8 | 88.2 | 22.0 |
| 1 3 −6 | 2.8042 | 31.89 | 2 | 274.8 | 2.4 | 67.1 | 12.4 |
| −1 4 3 | 2.8024 | 31.91 | 2 | 362.3 | 4.1 | 96.7 | 25.7 |
| 1 −3 6 | 2.7968 | 31.97 | 2 | 362.2 | 4.1 | 84.3 | 19.5 |
| 1 2 5 | 2.7806 | 32.17 | 2 | 254.0 | 2.0 | 64.7 | 11.4 |
| 1 3 4 | 2.7616 | 32.39 | 2 | 808.5 | 19.7 | 147.5 | 58.2 |
| 0 6 −6 | 2.7210 | 32.89 | 2 | 538.1 | 8.4 | 113.6 | 33.6 |
| −1 3 5 | 2.6902 | 33.28 | 2 | 650.5 | 12.0 | 116.7 | 34.6 |
| −1 4 4 | 2.6359 | 33.98 | 2 | 442.9 | 5.3 | 118.9 | 34.6 |
| 1 3 −7 | 2.6106 | 34.32 | 2 | 522.4 | 7.2 | 92.9 | 20.7 |
| 0 0 9 | 2.6082 | 34.36 | 2 | 407.3 | 4.4 | 89.4 | 19.2 |
| 1 3 5 | 2.5693 | 34.89 | 2 | 463.1 | 5.5 | 80.2 | 15.0 |
| 0 6 −7 | 2.5660 | 34.94 | 2 | 788.7 | 15.9 | 185.3 | 79.9 |
| 1 −6 4 | 2.4782 | 36.22 | 2 | 336.6 | 2.7 | 70.5 | 10.8 |
| −1 4 5 | 2.4683 | 36.37 | 2 | 414.4 | 4.0 | 115.7 | 28.9 |
| 1 6 −4 | 2.4137 | 37.22 | 2 | 339.9 | 2.6 | 65.6 | 8.9 |
| 0 6 −8 | 2.4090 | 37.30 | 2 | 330.7 | 2.4 | 102.3 | 21.6 |
| 1 −6 5 | 2.4041 | 37.38 | 2 | 382.2 | 3.2 | 76.8 | 12.1 |
| −1 6 2 | 2.3708 | 37.92 | 2 | 519.2 | 5.7 | 97.8 | 19.2 |
| 1 6 −5 | 2.3533 | 38.21 | 2 | 382.7 | 3.1 | 79.9 | 12.6 |
| 1 6 1 | 2.3473 | 38.32 | 2 | 390.6 | 3.2 | 72.9 | 10.5 |
| 1 −4 8 | 2.3286 | 38.63 | 2 | 240.8 | 1.2 | 73.8 | 10.5 |
| −1 4 6 | 2.3064 | 39.02 | 2 | 412.5 | 3.4 | 116.5 | 25.8 |
| 0 6 5 | 2.2961 | 39.20 | 2 | 503.9 | 5.0 | 103.5 | 20.2 |
| −1 6 3 | 2.2755 | 39.57 | 2 | 508.7 | 5.0 | 87.2 | 14.1 |
| 1 6 2 | 2.2683 | 39.70 | 2 | 576.8 | 6.4 | 107.5 | 21.3 |
| 0 6 −9 | 2.2565 | 39.92 | 2 | 393.2 | 2.9 | 96.8 | 17.1 |
| 1 3 −9 | 2.2544 | 39.96 | 2 | 441.9 | 3.7 | 75.4 | 10.4 |
| 1 −3 9 | 2.2292 | 40.43 | 2 | 442.1 | 3.6 | 81.1 | 11.7 |
| 0 3 9 | 2.2080 | 40.84 | 2 | 699.7 | 8.9 | 117.5 | 24.2 |
| 1 6 3 | 2.1778 | 41.43 | 2 | 460.7 | 3.7 | 80.4 | 11.1 |
| 1 −4 9 | 2.1750 | 41.48 | 2 | 295.0 | 1.5 | 84.3 | 12.1 |
| −1 4 7 | 2.1543 | 41.90 | 2 | 353.8 | 2.1 | 100.8 | 17.0 |
| 0 6 6 | 2.1496 | 42.00 | 2 | 398.5 | 2.7 | 95.7 | 15.3 |
| 2 0 0 | 2.1338 | 42.32 | 2 | 767.6 | 9.8 | 158.2 | 41.2 |
| 2 0 −1 | 2.1312 | 42.38 | 2 | 678.5 | 7.7 | 137.0 | 30.8 |
| 2 0 1 | 2.1190 | 42.63 | 2 | 479.6 | 3.8 | 86.8 | 12.2 |
| 0 6 −10 | 2.1124 | 42.77 | 2 | 283.1 | 1.3 | 74.3 | 8.9 |
| 1 3 −10 | 2.0979 | 43.08 | 2 | 399.9 | 2.6 | 86.9 | 12.0 |
| 2 −2 0 | 2.0977 | 43.09 | 2 | 269.8 | 1.2 | 74.1 | 8.8 |
| 1 0 −10 | 2.0850 | 43.36 | 2 | 472.9 | 3.5 | 90.7 | 13.0 |
| −2 2 1 | 2.0848 | 43.37 | 2 | 277.0 | 1.2 | 91.7 | 13.2 |
| −2 2 2 | 2.0563 | 44.00 | 2 | 365.1 | 2.0 | 107.6 | 17.8 |
| 2 −3 0 | 2.0400 | 44.37 | 2 | 380.7 | 2.2 | 77.2 | 9.0 |
| 1 −4 10 | 2.0329 | 44.53 | 2 | 366.8 | 2.0 | 104.5 | 16.4 |
| 1 0 10 | 2.0297 | 44.61 | 2 | 434.5 | 2.8 | 86.1 | 11.1 |
| 0 3 10 | 2.0287 | 44.63 | 2 | 664.6 | 6.5 | 146.2 | 32.0 |
| −2 2 3 | 2.0139 | 44.98 | 2 | 354.7 | 1.8 | 97.0 | 13.9 |
| −1 4 8 | 2.0139 | 44.98 | 2 | 276.8 | 1.1 | 84.2 | 10.5 |
| 0 6 7 | 2.0129 | 45.00 | 2 | 493.3 | 3.5 | 121.6 | 21.9 |
| 1 8 −3 | 2.0090 | 45.09 | 2 | 298.9 | 1.3 | 85.1 | 10.7 |
| 1 −6 9 | 1.9997 | 45.31 | 2 | 402.4 | 2.3 | 100.3 | 14.7 |
| 1 8 −4 | 1.9968 | 45.38 | 2 | 402.4 | 2.3 | 104.8 | 16.0 |
| 1 6 −9 | 1.9899 | 45.55 | 2 | 352.1 | 1.8 | 90.2 | 11.8 |
| 0 6 −11 | 1.9786 | 45.82 | 2 | 655.4 | 6.0 | 136.3 | 26.6 |
| 1 8 −5 | 1.9708 | 46.01 | 2 | 375.3 | 1.9 | 114.4 | 18.6 |
| −2 2 4 | 1.9602 | 46.28 | 2 | 318.6 | 1.4 | 89.7 | 11.3 |
| 1 8 −6 | 1.9326 | 46.98 | 2 | 289.7 | 1.1 | 97.3 | 13.0 |
| 1 −4 11 | 1.9028 | 47.76 | 2 | 387.4 | 1.9 | 114.6 | 17.5 |
| −2 2 5 | 1.8980 | 47.89 | 2 | 273.2 | 0.9 | 90.3 | 10.8 |
| 1 −6 10 | 1.8952 | 47.96 | 2 | 376.8 | 1.8 | 89.8 | 10.7 |
| 1 6 −10 | 1.8912 | 48.07 | 2 | 374.0 | 1.8 | 92.8 | 11.4 |
| 1 −9 3 | 1.8877 | 48.17 | 2 | 486.6 | 3.0 | 104.7 | 14.4 |
| 0 6 8 | 1.8871 | 48.18 | 2 | 493.2 | 3.0 | 162.5 | 34.7 |
| 1 2 −12 | 1.8378 | 49.56 | 2 | 341.9 | 1.4 | 95.7 | 11.5 |
| 1 9 −3 | 1.8329 | 49.70 | 2 | 464.3 | 2.5 | 93.7 | 11.0 |
| −1 9 1 | 1.8129 | 50.29 | 2 | 442.4 | 2.2 | 91.1 | 10.2 |
| 2 −6 2 | 1.7892 | 51.00 | 2 | 456.5 | 2.3 | 86.6 | 9.0 |
| 1 −4 12 | 1.7844 | 51.15 | 2 | 329.0 | 1.2 | 105.2 | 13.2 |
| 2 −6 3 | 1.7791 | 51.31 | 2 | 553.8 | 3.3 | 113.5 | 15.2 |
| 0 6 9 | 1.7721 | 51.53 | 2 | 270.6 | 0.8 | 97.2 | 11.1 |
| −1 9 2 | 1.7699 | 51.60 | 2 | 521.8 | 2.9 | 125.8 | 18.6 |
| 2 −6 4 | 1.7592 | 51.94 | 2 | 502.1 | 2.6 | 107.3 | 13.3 |
| 1 9 1 | 1.7504 | 52.22 | 2 | 475.7 | 2.3 | 108.9 | 13.6 |
| 1 −10 3 | 1.7294 | 52.90 | 2 | 416.5 | 1.7 | 122.6 | 16.9 |
| 0 3 −14 | 1.7256 | 53.03 | 2 | 509.3 | 2.6 | 127.7 | 18.3 |
| 1 −10 2 | 1.7253 | 53.04 | 2 | 345.6 | 1.2 | 103.0 | 11.9 |
| 2 6 −3 | 1.7249 | 53.05 | 2 | 566.2 | 3.2 | 118.1 | 15.6 |
| 1 −10 4 | 1.7241 | 53.07 | 2 | 396.7 | 1.6 | 128.3 | 18.4 |
| 1 2 −13 | 1.7186 | 53.26 | 2 | 399.3 | 1.6 | 124.0 | 17.1 |
| 2 6 −4 | 1.7130 | 53.45 | 2 | 516.6 | 2.6 | 110.8 | 13.6 |
| 1 −10 1 | 1.7120 | 53.48 | 2 | 266.4 | 0.7 | 90.2 | 9.0 |
| 1 9 2 | 1.7084 | 53.60 | 2 | 453.3 | 2.0 | 105.8 | 12.3 |
| 0 0 14 | 1.6767 | 54.70 | 2 | 486.5 | 2.2 | 94.5 | 9.5 |
| 2 4 −9 | 1.6377 | 56.12 | 2 | 287.9 | 0.7 | 101.1 | 10.5 |
| 0 9 6 | 1.6335 | 56.27 | 2 | 533.7 | 2.5 | 120.3 | 14.8 |
| 2 4 6 | 1.6264 | 56.54 | 2 | 306.4 | 0.8 | 94.1 | 9.0 |
| 1 2 −14 | 1.6124 | 57.08 | 2 | 349.0 | 1.0 | 118.1 | 13.9 |
| 0 3 −15 | 1.6115 | 57.11 | 2 | 396.5 | 1.3 | 114.8 | 13.1 |
| 2 4 −10 | 1.5781 | 58.43 | 2 | 305.4 | 0.7 | 105.9 | 10.8 |
| 0 9 7 | 1.5645 | 58.99 | 2 | 693.8 | 3.8 | 187.9 | 33.5 |
| 2 −8 6 | 1.5502 | 59.59 | 2 | 320.3 | 0.8 | 109.3 | 11.2 |
| 0 12 −1 | 1.5252 | 60.67 | 2 | 430.8 | 1.4 | 145.2 | 19.1 |
| 1 3 −15 | 1.5180 | 60.99 | 2 | 441.1 | 1.4 | 106.0 | 10.1 |
| 0 12 −7 | 1.5151 | 61.12 | 2 | 439.0 | 1.4 | 107.2 | 10.3 |
| 0 12 0 | 1.5048 | 61.58 | 2 | 344.0 | 0.8 | 101.5 | 9.2 |
| −2 3 10 | 1.5025 | 61.68 | 2 | 488.8 | 1.7 | 109.5 | 10.6 |
| 0 12 −8 | 1.4918 | 62.17 | 2 | 506.3 | 1.8 | 143.0 | 17.9 |
| 0 12 1 | 1.4792 | 62.76 | 2 | 482.3 | 1.6 | 124.2 | 13.3 |
| 0 0 16 | 1.4671 | 63.34 | 2 | 427.9 | 1.2 | 124.9 | 13.3 |
| 0 12 2 | 1.4494 | 64.21 | 2 | 390.1 | 1.0 | 114.3 | 10.9 |
| 1 −12 8 | 1.4208 | 65.66 | 2 | 413.5 | 1.1 | 104.8 | 8.9 |
| 0 0 17 | 1.3808 | 67.82 | 2 | 246.7 | 0.4 | 115.4 | 10.3 |

## Limits

As a test, six supercells were drawn from the harmonic phonons' own distribution of displacements, with zero-point motion. This is the rms force that the harmonic constants miss in them, as a share of the whole, at the first of 100, 300 and 600 K where it passes 40%. The test's supercell is smaller than the phonons', and has harmonic constants of its own. A large share need not shift an element's mean frequency much.

| T (K) | All atoms of S4 | B | Cu | Br | Pb |
| --- | --- | --- | --- | --- | --- |
| 300 | 61% | 30% | 82% | 64% | 36% |

Texture, absorption, anomalous scattering and diffuse scattering are left out. No thermal expansion could be calculated for S4, so its cell is the static one, and a warm sample's lines would shift. The neutron pattern is the nuclei's alone, with no magnetic lines. Neutrons are strongly absorbed by natural B, and that absorption is left out. With the force constants interpolated between the supercell's own wave vectors, S4 has imaginary modes down to 0.32i THz, which are left out of any sum that meets them. At q = (0, 1/9, 1/3) in the conventional cell's reciprocal axes, interpolation gives 0.32i THz, and a supercell that holds that wave vector gives 0.09 THz. So that mode is an artefact of the interpolation. False softness tends to overstate the atoms' thermal motion, and makes other values that hang on the lowest modes less sure. In S4 61% of the rms force at 300 K isn't harmonic, so its values at that temperature and above are rough. No separate long-range electric term is added to the phonons, so the splitting of longitudinal from transverse optical modes is missing at Γ and rough near it.
